# Phonon polaritons: GdMnSbO5, polymorph S2

The nominal charges in GdMnSbO5 are Gd +3, Mn +2, Sb +5 and O -2.

The modes are from r²SCAN+rVV10 with a Hubbard U of 3.2 eV on Gd and 3.65 eV on Mn, and the response to a field from HSE06, in our DFT code. The log of the vibrations tells of the spins and the U.

Light and a polar vibration of the same frequency mix into a phonon polariton. Its wave vector is k = 2πν√ε(ν), where ε(ν) is ε∞ plus each mode's S/(ν₀² − ν²). The strengths S follow from the Born charges and the modes, and are printed in the log of the infrared spectrum.

With ε∞ of 4.097, 4.042 and 4.114 along x, y and z, and without damping, these give the following. A dash marks a negative permittivity, at which no wave travels.

| cm⁻¹ | ε xx | ε yy | ε zz | k/2π along x, y, z's fields (cm⁻¹) |
| --- | --- | --- | --- | --- |
| 10.4 | 14.26 | 18.58 | 16.08 | 39 45 42 |
| 20.4 | 14.35 | 18.79 | 16.20 | 77 88 82 |
| 30.4 | 14.51 | 19.18 | 16.40 | 116 133 123 |
| 40.4 | 14.76 | 19.79 | 16.70 | 155 180 165 |
| 50.4 | 15.11 | 20.76 | 17.13 | 196 230 209 |
| 60.4 | 15.61 | 22.35 | 17.78 | 239 286 255 |
| 70.4 | 16.36 | 25.38 | 18.84 | 285 355 306 |
| 80.4 | 17.58 | 33.48 | 2.71 | 337 465 132 |
| 90.4 | 20.02 | 192.76 | 30.45 | 404 1255 499 |
| 100.4 | 30.23 | 0.05 | 16.04 | 552 23 402 |
| 110.4 | 58.17 | 14.17 | 24.51 | 842 416 547 |
| 120.4 | 7.52 | -32.33 | 23.31 | 330 – 581 |
| 130.4 | 13.73 | 8.56 | 4.06 | 483 381 263 |
| 140.4 | 18.46 | 17.74 | 16.17 | 603 591 565 |
| 150.4 | 29.23 | 3.75 | 21.49 | 813 291 697 |
| 160.4 | 151.29 | 12.00 | -45.65 | 1973 556 – |
| 170.4 | -9.11 | 14.30 | 31.82 | – 644 961 |
| 180.4 | 2.67 | 10.24 | 58.22 | 295 577 1376 |
| 190.4 | 8.00 | 18.85 | -80.79 | 538 827 – |
| 200.4 | 12.67 | 21.03 | -165.98 | 713 919 – |
| 210.4 | 7.09 | 25.05 | -22.00 | 560 1053 – |
| 220.4 | 9.90 | 31.60 | -9.08 | 693 1239 – |
| 230.4 | 12.37 | 46.96 | -2.57 | 810 1579 – |
| 240.4 | 15.47 | 56.56 | 1.29 | 946 1808 273 |
| 250.4 | 76.01 | -106.09 | 4.62 | 2183 – 538 |
| 260.4 | 16.10 | -17.93 | 5.51 | 1045 – 611 |
| 270.4 | 24.27 | -1.29 | 9.64 | 1332 – 840 |
| 280.4 | 142.22 | 10.02 | -7.23 | 3344 888 – |
| 290.4 | -5.43 | 767.85 | 10.08 | – 8047 922 |
| 300.4 | 7.05 | 6.27 | 26.99 | 798 752 1561 |
| 310.4 | 19.79 | 22.01 | 2.69 | 1381 1456 509 |
| 320.4 | 16.13 | 70.51 | 25.30 | 1287 2690 1611 |
| 330.4 | 32.13 | -65.40 | 14.78 | 1873 – 1270 |
| 340.4 | -772.31 | -13.85 | 14.50 | – – 1296 |
| 350.4 | -25.00 | 613.22 | 27.11 | – 8677 1824 |
| 360.4 | -6.29 | -8.49 | 252.83 | – – 5731 |
| 370.4 | 0.11 | -0.93 | -15.13 | 121 – – |
| 380.4 | 4.83 | 5.87 | 3.03 | 836 921 662 |
| 390.4 | 5.33 | 20.70 | 22.19 | 901 1776 1839 |
| 400.4 | 9.36 | -165.35 | -85.74 | 1225 – – |
| 410.4 | 13.79 | -19.54 | -10.54 | 1524 – – |
| 420.4 | 21.35 | -9.71 | -16.05 | 1942 – – |
| 430.4 | 45.65 | -5.49 | -6.12 | 2908 – – |
| 440.4 | -27.10 | -2.57 | -2.61 | – – – |
| 450.4 | 310.73 | 1.75 | 0.02 | 7939 595 59 |
| 460.4 | -33.79 | -5.22 | 3.18 | – – 821 |
| 470.4 | -19.17 | -0.78 | 15.43 | – – 1848 |
| 480.4 | -11.42 | 1.41 | -8.33 | – 571 – |
| 490.4 | -7.75 | 4.26 | -0.96 | – 1012 – |
| 500.4 | -5.43 | 14.16 | -0.47 | – 1883 – |
| 510.4 | -3.77 | -14.27 | 1.81 | – – 687 |
| 520.4 | -2.48 | -3.14 | 3.94 | – – 1033 |
| 530.4 | -1.37 | -0.33 | 8.54 | – – 1550 |
| 540.4 | -0.21 | 1.51 | -34.62 | – 665 – |
| 550.4 | -0.92 | 3.36 | -1.90 | – 1009 – |
| 560.4 | 3.28 | 5.99 | 1.38 | 1016 1371 659 |
| 570.4 | 0.01 | 11.82 | 3.48 | 55 1961 1063 |
| 580.4 | -0.31 | 62.68 | 5.85 | – 4595 1404 |
| 590.4 | 1.85 | -19.00 | 10.16 | 803 – 1882 |
| 600.4 | 2.90 | -7.40 | 30.28 | 1023 – 3304 |
| 610.4 | 4.27 | -5.63 | -11.99 | 1261 – – |
| 620.4 | 7.30 | -2.68 | -113.42 | 1676 – – |
| 630.4 | 6.93 | -1.23 | -9.11 | 1660 – – |
| 640.4 | 24.21 | 0.49 | -4.46 | 3151 446 – |
| 650.4 | -23.85 | 21.83 | 5.73 | – 3039 1557 |
| 660.4 | -7.10 | -3.10 | -2.71 | – – – |
| 670.4 | -3.59 | -1.42 | -1.60 | – – – |
| 680.4 | -1.97 | -0.72 | -0.91 | – – – |
| 690.4 | -0.93 | -0.25 | -0.35 | – – – |
| 700.4 | 0.02 | 0.16 | -0.48 | 93 281 – |
| 710.4 | 4.95 | 0.18 | 0.14 | 1580 305 265 |
| 720.4 | -0.78 | 0.50 | 0.44 | – 508 477 |
| 730.4 | 0.02 | 0.71 | 0.68 | 99 616 601 |
| 740.4 | 0.41 | 0.89 | 0.88 | 476 698 695 |
| 750.4 | 0.69 | 1.05 | 1.06 | 625 768 773 |
| 760.4 | 0.92 | 1.19 | 1.22 | 728 829 840 |
| 770.4 | 1.10 | 1.31 | 1.36 | 810 883 899 |
| 780.4 | 1.27 | 1.43 | 1.49 | 878 933 953 |
| 790.4 | 1.41 | 1.54 | 1.61 | 938 980 1002 |
| 800.4 | 1.54 | 1.64 | 1.72 | 992 1024 1048 |
| 810.4 | 1.65 | 1.73 | 1.81 | 1042 1065 1091 |
| 820.4 | 1.76 | 1.81 | 1.90 | 1087 1104 1132 |
| 830.4 | 1.85 | 1.89 | 1.99 | 1130 1142 1171 |
| 840.4 | 1.94 | 1.96 | 2.07 | 1171 1178 1209 |
| 850.4 | 2.02 | 2.03 | 2.14 | 1210 1213 1244 |
| 860.4 | 2.10 | 2.10 | 2.21 | 1247 1247 1279 |
| 870.4 | 2.17 | 2.16 | 2.27 | 1282 1280 1313 |
| 880.4 | 2.24 | 2.22 | 2.34 | 1317 1312 1346 |
| 890.4 | 2.30 | 2.28 | 2.39 | 1350 1343 1377 |
| 900.4 | 2.36 | 2.33 | 2.45 | 1383 1374 1408 |
| 910.4 | 2.41 | 2.38 | 2.50 | 1414 1404 1439 |

Where some of the whole tensor's principal values are negative and others positive the crystal is hyperbolic, and guides light on cones. These are the ranges over which the number of negative values stays the same, leaving out those narrower than 3 cm⁻¹:

| From (cm⁻¹) | To (cm⁻¹) | Signs |
| --- | --- | --- |
| 95 | 100 | one principal value negative |
| 112 | 115 | one principal value negative |
| 119 | 123 | one principal value negative |
| 146 | 149 | one principal value negative |
| 162 | 177 | one principal value negative |
| 199 | 204 | one principal value negative |
| 206 | 216 | one principal value negative |
| 217 | 237 | one principal value negative |
| 247 | 251 | one principal value negative |
| 256 | 263 | one principal value negative |
| 263 | 272 | one principal value negative |
| 279 | 290 | one principal value negative |
| 293 | 297 | one principal value negative |
| 304 | 309 | one principal value negative |
| 325 | 332 | one principal value negative |
| 333 | 340 | one principal value negative |
| 340 | 344 | two negative |
| 346 | 350 | one principal value negative |
| 351 | 361 | two negative |
| 361 | 370 | all three negative |
| 372 | 378 | one principal value negative |
| 399 | 414 | two negative |
| 417 | 437 | two negative |
| 437 | 443 | all three negative |
| 443 | 448 | two negative |
| 451 | 456 | one principal value negative |
| 456 | 466 | two negative |
| 466 | 474 | two negative |
| 474 | 492 | two negative |
| 492 | 495 | one principal value negative |
| 495 | 502 | two negative |
| 502 | 506 | one principal value negative |
| 506 | 532 | two negative |
| 532 | 539 | one principal value negative |
| 542 | 548 | one principal value negative |
| 548 | 552 | two negative |
| 563 | 570 | one principal value negative |
| 583 | 605 | one principal value negative |
| 605 | 608 | two negative |
| 609 | 614 | two negative |
| 614 | 620 | one principal value negative |
| 620 | 625 | two negative |
| 627 | 638 | two negative |
| 638 | 645 | one principal value negative |
| 646 | 649 | two negative |
| 651 | 673 | all three negative |
| 673 | 695 | all three negative |
| 700 | 706 | one principal value negative |
| 712 | 730 | one principal value negative |

A flat face binds a surface polariton near where ε rises through −1, and a small sphere resonates where it rises through −2. Taking each axis as if it were isotropic, and leaving out crossings that lie within 1 cm⁻¹ of a mode with strength along that axis:

| Axis | ε = −1 (cm⁻¹) | ε = −2 (cm⁻¹) |
| --- | --- | --- |
| x | 106, 116, 176, 206, 253, 293, 313, 368, 386, 443, 534, 550, 567, 626, 690, 719 | 106, 116, 175, 206, 252, 292, 313, 344, 366, 442, 525, 549, 566, 626, 680, 716 |
| y | 100, 123, 149, 271, 296, 346, 370, 445, 470, 527, 632, 676 | 100, 122, 149, 270, 296, 345, 369, 442, 466, 524, 625, 666 |
| z | 95, 129, 193, 234, 281, 309, 323, 377, 414, 446, 490, 499, 552, 614, 649, 679, 699 | 95, 129, 193, 232, 281, 308, 323, 377, 413, 443, 488, 498, 550, 613, 647, 666 |

With a break of under 0.5 cm⁻¹ taken as none, the widest band in which ε is under −1 is 451.2–533.8 cm⁻¹ along x, 399.1–445.3 cm⁻¹ along y and 198.9–234.0 cm⁻¹ along z. Such a band can end within 1 cm⁻¹ of a mode, and so at a crossing that the table leaves out.

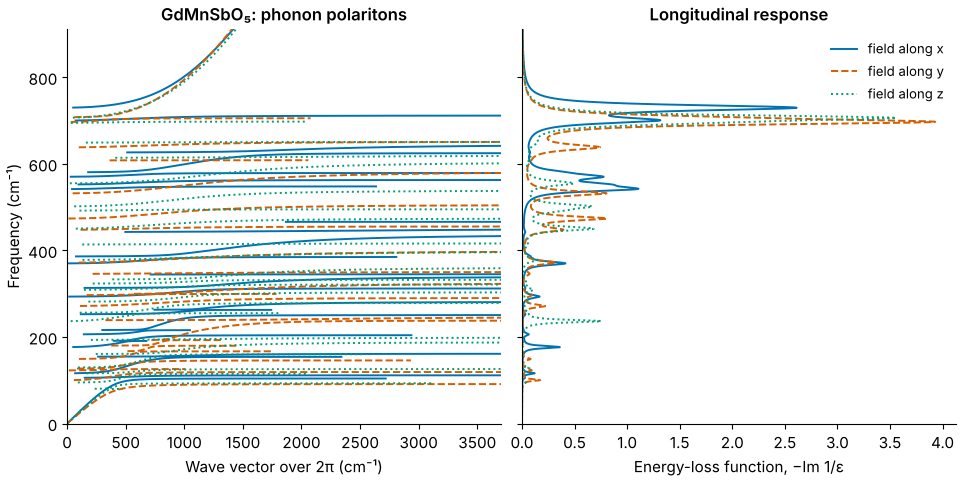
Left: the dispersion of light in polymorph S2 of GdMnSbO5, without damping, for a field along each Cartesian axis. No wave travels where a curve is missing. Right: the energy-loss function with the assumed widths, which peaks at the longitudinal frequencies.

The widest ranges over which it is hyperbolic without a break, on a grid with steps of 0.15 cm⁻¹, are 451–555, 583–625 and 398–437 cm⁻¹.
